# Powder patterns and thermal motion: ErCrInO5, polymorph F1

DFT here is VASP in r²SCAN+rVV10.

The nominal charges in ErCrInO5 are Er +3, Cr +6, In +1 and O -2.

The phonons here are calculated in the learned interatomic potential that was used for the structure search.

A powder pattern is how a laboratory would recognise the phase. The lines' places follow from the cell by Bragg's law, λ = 2d sin θ, and their strengths from the structure factor F = Σ f·exp(−2π² g·U·g)·exp(2πi g·r), summed over the atoms. Here g is the reciprocal vector of length 1/d, r an atom's place, U its tensor of mean square displacements, and f its scattering strength. For X-rays f starts at the atomic number and falls with sin θ/λ, and for neutrons it's a fixed length, which doesn't grow with the atomic number. Both come from standard tables for neutral, natural atoms. The wavelength is set to λ = 1.5406 Å (copper Kα₁) throughout.

Polymorph F1's values are those of ordering F1-1 (Pmc2_1, 32 atoms) alone. It stands for 100% of the weight at 300 K, which is its own and that of any other orderings that weren't calculated and are assigned to it. It is periodic, so disorder among the sites isn't included.

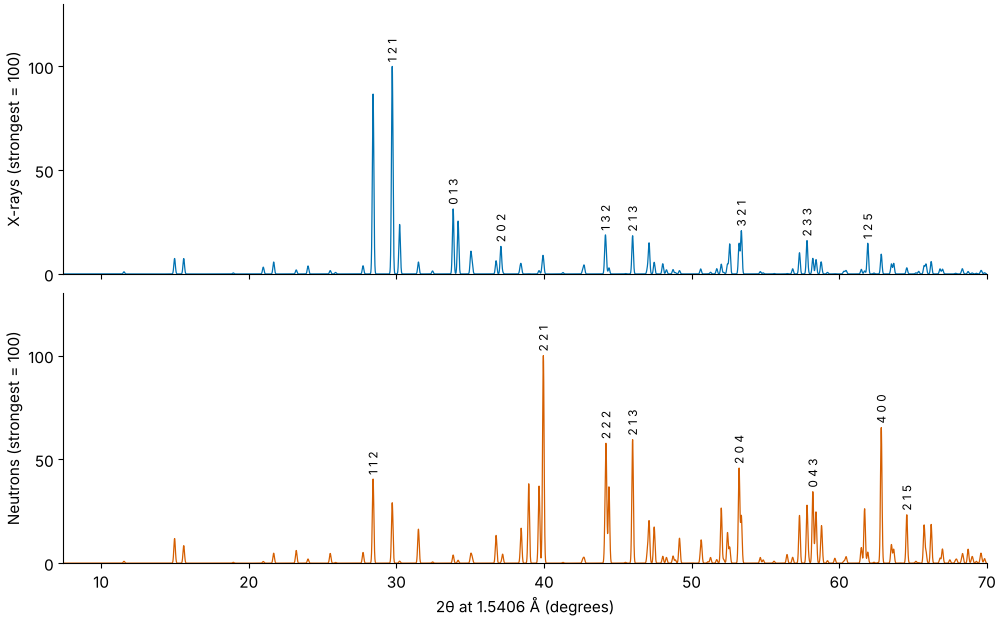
The calculated powder pattern of F1, for X-rays (top) and neutrons (bottom). Lines are given a full width of 0.12°, and some strong peaks are labelled, in the conventional cell of F1, by the reflection that adds the most at their top.

## Polymorph F1

DFT's static cell, in Pmc2_1, has a = 5.892, b = 7.624 and c = 8.440 Å, with α = 90.0°, β = 90.0° and γ = 90.0°. The thermal strain comes from the learned potential's phonons in twelve strained cells. To first order it is the elastic compliance times Σ E·γ/V, where E is a mode's energy with its zero-point part, γ its Grüneisen tensor and V the volume. At 300 K that gives 0.29%, 0.41% and 0.23% along a, b and c. The cell then has a = 5.910, b = 7.655 and c = 8.460 Å, with α = 90.0°, β = 90.0° and γ = 90.0°, which is 0.9% larger in volume. The fractional coordinates are left as DFT's.

### Thermal motion

An atom of mass m has U = Σ E·e·e*/(m·ω²), averaged over the mesh's wave vectors and summed over the branches, where E is a mode's energy with its zero-point part and e the atom's part of its eigenvector. These come from the learned potential's harmonic phonons, on a mesh of 10×8×6. A finite mesh misses a little of the longest waves' motion. At 300 K the distinct sites have the following, in Å², with B = 8π²U for the mean.

| Element and Wyckoff letter | x | y | z | Least U | Middle | Greatest | Mean U | B |
| --- | --- | --- | --- | --- | --- | --- | --- | --- |
| O b | 0.5000 | 0.8761 | 0.0796 | 0.0046 | 0.0054 | 0.0067 | 0.0055 | 0.44 |
| O a | 0.0000 | 0.6090 | 0.9216 | 0.0043 | 0.0046 | 0.0109 | 0.0066 | 0.52 |
| O c | 0.2694 | 0.8512 | 0.8124 | 0.0040 | 0.0054 | 0.0083 | 0.0059 | 0.46 |
| O b | 0.5000 | 0.5775 | 0.9320 | 0.0043 | 0.0046 | 0.0060 | 0.0050 | 0.39 |
| O c | 0.2609 | 0.4166 | 0.6840 | 0.0041 | 0.0044 | 0.0191 | 0.0092 | 0.73 |
| O a | 0.0000 | 0.8501 | 0.1246 | 0.0041 | 0.0055 | 0.0078 | 0.0058 | 0.46 |
| O c | 0.7535 | 0.2235 | 0.9912 | 0.0044 | 0.0052 | 0.0072 | 0.0056 | 0.44 |
| Cr c | 0.7460 | 0.7185 | 0.0128 | 0.0032 | 0.0038 | 0.0051 | 0.0040 | 0.32 |
| In a | 0.0000 | 0.1194 | 0.1547 | 0.0032 | 0.0039 | 0.0046 | 0.0039 | 0.31 |
| In a | 0.0000 | 0.3465 | 0.8420 | 0.0036 | 0.0037 | 0.0052 | 0.0042 | 0.33 |
| Er b | 0.5000 | 0.3591 | 0.1659 | 0.0037 | 0.0039 | 0.0046 | 0.0041 | 0.32 |
| Er b | 0.5000 | 0.0735 | 0.8472 | 0.0037 | 0.0044 | 0.0068 | 0.0050 | 0.39 |

| T (K) | Mean U of O | Mean U of Cr | Mean U of In | Mean U of Er |
| --- | --- | --- | --- | --- |
| 0 | 0.0030 | 0.0013 | 0.0010 | 0.0009 |
| 100 | 0.0035 | 0.0019 | 0.0016 | 0.0017 |
| 200 | 0.0048 | 0.0029 | 0.0028 | 0.0031 |
| 300 | 0.0064 | 0.0040 | 0.0040 | 0.0045 |
| 400 | 0.0081 | 0.0052 | 0.0053 | 0.0060 |
| 600 | 0.0117 | 0.0077 | 0.0079 | 0.0089 |
| 900 | 0.0172 | 0.0114 | 0.0118 | 0.0134 |

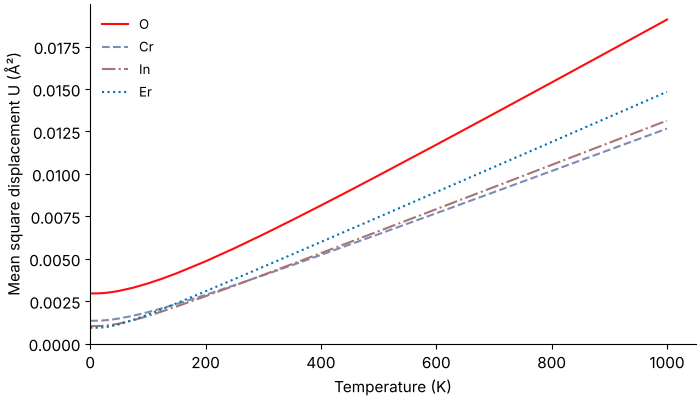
The harmonic mean square displacement along one direction in F1, averaged over directions and over each element's atoms. What remains at 0 K is zero-point motion.

### The strongest X-ray line, worked through

For 1 2 1, d = 3.0034 Å, so 2θ = 29.72° and sin θ/λ = 0.1665 per Å. Each element's sum is over its atoms in the calculated cell of 32, and holds their phases and thermal factors.

| Element | f (electrons) | Sum, real part | Imaginary part |
| --- | --- | --- | --- |
| O | 6.19 | 1.277 | 0.723 |
| Cr | 19.43 | 0.003 | −0.035 |
| In | 41.62 | −3.187 | 0.101 |
| Er | 59.45 | −2.971 | 0.076 |

Adding f times each sum gives |F| = 301.6 electrons. The line's strength is |F|² times the number of equivalent reflections, 8, times the Lorentz and polarisation factor (1 + cos²2θ)/(sin²θ·cos θ) = 27.6. Neutrons have the same form without the factor 1 + cos²2θ.

### Lines

From 2θ = 3.1° to 70°, 92 distinct reflections reach 1% of the strongest for X-rays or for neutrons. Reflections that overlap are listed apart.

| h k l | d (Å) | 2θ (°) | Equivalents | X-ray F (electrons) | X-ray strength (strongest = 100) | Neutron F (fm) | Neutron strength (strongest = 100) |
| --- | --- | --- | --- | --- | --- | --- | --- |
| 0 1 0 | 7.6554 | 11.55 | 2 | 23.1 | 1.0 | 4.0 | 0.9 |
| 1 0 0 | 5.9098 | 14.98 | 2 | 80.6 | 7.4 | 19.1 | 12.0 |
| 0 1 1 | 5.6763 | 15.60 | 4 | 59.3 | 7.4 | 11.9 | 8.5 |
| 0 0 2 | 4.2298 | 20.99 | 2 | 75.8 | 3.3 | 6.9 | 0.8 |
| 1 1 1 | 4.0938 | 21.69 | 8 | 51.9 | 5.8 | 8.7 | 4.9 |
| 0 2 0 | 3.8277 | 23.22 | 2 | 64.5 | 1.9 | 21.1 | 6.2 |
| 0 1 2 | 3.7023 | 24.02 | 4 | 66.7 | 3.8 | 8.8 | 2.0 |
| 0 2 1 | 3.4873 | 25.52 | 4 | 46.3 | 1.6 | 14.3 | 4.7 |
| 1 2 0 | 3.2127 | 27.75 | 4 | 78.6 | 3.9 | 16.2 | 5.2 |
| 1 1 2 | 3.1374 | 28.42 | 8 | 267.6 | 86.6 | 32.9 | 41.0 |
| 1 2 1 | 3.0034 | 29.72 | 8 | 301.6 | 100.0 | 29.1 | 29.5 |
| 2 0 0 | 2.9549 | 30.22 | 2 | 299.7 | 23.8 | 10.8 | 1.0 |
| 0 2 2 | 2.8381 | 31.50 | 4 | 108.8 | 5.7 | 32.6 | 16.6 |
| 2 1 0 | 2.7567 | 32.45 | 4 | 56.3 | 1.4 | 6.5 | 0.6 |
| 0 1 3 | 2.6461 | 33.85 | 4 | 274.6 | 31.3 | 17.0 | 4.0 |
| 2 1 1 | 2.6210 | 34.18 | 8 | 177.0 | 25.5 | 7.3 | 1.4 |
| 1 2 2 | 2.5584 | 35.05 | 8 | 114.7 | 10.1 | 13.0 | 4.3 |
| 0 3 0 | 2.5518 | 35.14 | 2 | 142.3 | 3.9 | 19.9 | 2.5 |
| 0 3 1 | 2.4431 | 36.76 | 4 | 135.5 | 6.4 | 34.0 | 13.5 |
| 2 0 2 | 2.4224 | 37.08 | 4 | 197.1 | 13.2 | 5.3 | 0.3 |
| 1 1 3 | 2.4150 | 37.20 | 8 | 32.3 | 0.7 | 13.8 | 4.4 |
| 1 3 0 | 2.3427 | 38.39 | 4 | 88.1 | 2.4 | 8.3 | 0.7 |
| 2 2 0 | 2.3390 | 38.46 | 4 | 108.4 | 3.7 | 39.3 | 16.7 |
| 2 1 2 | 2.3095 | 38.97 | 8 | 11.7 | 0.1 | 42.9 | 38.8 |
| 0 2 3 | 2.2703 | 39.67 | 4 | 74.2 | 1.6 | 60.7 | 37.6 |
| 1 3 1 | 2.2578 | 39.90 | 8 | 88.0 | 4.5 | 11.8 | 2.8 |
| 2 2 1 | 2.2544 | 39.96 | 8 | 103.6 | 6.2 | 70.4 | 100.0 |
| 1 2 3 | 2.1193 | 42.63 | 8 | 57.9 | 1.7 | 9.8 | 1.7 |
| 0 0 4 | 2.1149 | 42.72 | 2 | 179.6 | 4.0 | 23.6 | 2.5 |
| 1 3 2 | 2.0494 | 44.16 | 8 | 185.7 | 15.9 | 34.5 | 20.1 |
| 2 2 2 | 2.0469 | 44.21 | 8 | 102.8 | 4.9 | 52.2 | 46.0 |
| 0 1 4 | 2.0385 | 44.40 | 4 | 113.6 | 2.9 | 66.7 | 37.2 |
| 2 1 3 | 1.9712 | 46.01 | 8 | 207.9 | 18.2 | 61.9 | 60.3 |
| 2 3 0 | 1.9313 | 47.01 | 4 | 113.0 | 2.6 | 27.8 | 5.9 |
| 1 1 4 | 1.9271 | 47.12 | 8 | 192.3 | 14.7 | 36.5 | 20.1 |
| 0 4 0 | 1.9139 | 47.47 | 2 | 239.4 | 5.6 | 68.8 | 17.6 |
| 0 3 3 | 1.8921 | 48.05 | 4 | 160.8 | 4.9 | 21.4 | 3.3 |
| 2 3 1 | 1.8829 | 48.30 | 8 | 72.6 | 2.0 | 13.9 | 2.8 |
| 0 4 1 | 1.8667 | 48.74 | 4 | 107.0 | 2.1 | 22.1 | 3.5 |
| 3 1 1 | 1.8611 | 48.90 | 8 | 42.2 | 0.7 | 10.6 | 1.6 |
| 0 2 4 | 1.8511 | 49.18 | 4 | 94.5 | 1.6 | 41.6 | 12.2 |
| 1 3 3 | 1.8020 | 50.61 | 8 | 83.2 | 2.3 | 18.2 | 4.5 |
| 2 2 3 | 1.8003 | 50.67 | 8 | 19.5 | 0.1 | 24.8 | 8.2 |
| 1 4 1 | 1.7800 | 51.28 | 8 | 50.0 | 0.8 | 14.5 | 2.8 |
| 1 2 4 | 1.7665 | 51.71 | 8 | 88.7 | 2.5 | 11.5 | 1.7 |
| 2 3 2 | 1.7568 | 52.01 | 8 | 121.7 | 4.7 | 45.8 | 26.9 |
| 3 2 0 | 1.7516 | 52.18 | 4 | 68.7 | 0.7 | 16.4 | 1.7 |
| 0 4 2 | 1.7437 | 52.43 | 4 | 171.8 | 4.6 | 48.5 | 14.8 |
| 3 1 2 | 1.7391 | 52.58 | 8 | 215.7 | 14.4 | 24.7 | 7.7 |
| 2 0 4 | 1.7198 | 53.22 | 4 | 310.9 | 14.6 | 86.5 | 46.2 |
| 3 2 1 | 1.7152 | 53.37 | 8 | 262.6 | 20.7 | 43.1 | 22.8 |
| 2 1 4 | 1.6780 | 54.65 | 8 | 63.5 | 1.1 | 15.3 | 2.8 |
| 1 4 2 | 1.6724 | 54.85 | 8 | 42.8 | 0.5 | 11.5 | 1.6 |
| 0 3 4 | 1.6283 | 56.47 | 4 | 39.1 | 0.2 | 27.4 | 4.2 |
| 3 2 2 | 1.6183 | 56.85 | 8 | 97.8 | 2.5 | 16.0 | 2.9 |
| 2 4 0 | 1.6064 | 57.31 | 4 | 283.1 | 10.2 | 65.2 | 23.3 |
| 2 3 3 | 1.5934 | 57.82 | 8 | 252.8 | 16.0 | 50.7 | 27.8 |
| 1 1 5 | 1.5911 | 57.91 | 8 | 41.6 | 0.4 | 16.0 | 2.8 |
| 0 4 3 | 1.5836 | 58.21 | 4 | 246.9 | 7.5 | 80.6 | 34.8 |
| 3 1 3 | 1.5801 | 58.35 | 8 | 27.7 | 0.2 | 20.2 | 4.4 |
| 2 4 1 | 1.5782 | 58.43 | 8 | 167.7 | 6.9 | 47.2 | 23.7 |
| 1 3 4 | 1.5698 | 58.77 | 8 | 145.2 | 5.1 | 25.7 | 7.0 |
| 2 2 4 | 1.5687 | 58.82 | 8 | 66.8 | 1.1 | 35.2 | 13.1 |
| 3 3 0 | 1.5593 | 59.21 | 4 | 79.0 | 0.7 | 15.2 | 1.2 |
| 0 2 5 | 1.5475 | 59.71 | 4 | 28.7 | 0.1 | 21.4 | 2.4 |
| 3 3 1 | 1.5335 | 60.31 | 8 | 72.6 | 1.2 | 9.3 | 0.9 |
| 1 4 3 | 1.5296 | 60.48 | 8 | 75.5 | 1.3 | 16.3 | 2.7 |
| 0 5 1 | 1.5066 | 61.50 | 4 | 142.4 | 2.2 | 39.2 | 7.6 |
| 2 4 2 | 1.5017 | 61.72 | 8 | 81.4 | 1.4 | 52.1 | 26.5 |
| 1 2 5 | 1.4970 | 61.94 | 8 | 262.6 | 14.8 | 23.5 | 5.4 |
| 4 0 0 | 1.4775 | 62.85 | 2 | 428.6 | 9.5 | 166.6 | 66.2 |
| 3 3 2 | 1.4631 | 63.54 | 8 | 154.0 | 4.8 | 31.0 | 9.0 |
| 1 5 1 | 1.4599 | 63.69 | 8 | 158.7 | 5.1 | 26.9 | 6.8 |
| 2 1 5 | 1.4420 | 64.58 | 8 | 120.3 | 2.8 | 50.7 | 23.6 |
| 2 3 4 | 1.4261 | 65.38 | 8 | 81.2 | 1.3 | 5.3 | 0.2 |
| 0 4 4 | 1.4191 | 65.75 | 4 | 202.4 | 3.9 | 64.2 | 18.5 |
| 3 1 4 | 1.4166 | 65.88 | 8 | 158.0 | 4.7 | 24.6 | 5.4 |
| 0 3 5 | 1.4101 | 66.22 | 4 | 81.6 | 0.6 | 34.5 | 5.3 |
| 0 0 6 | 1.4099 | 66.23 | 2 | 340.3 | 5.4 | 78.7 | 13.7 |
| 1 5 2 | 1.3988 | 66.83 | 8 | 116.3 | 2.5 | 16.7 | 2.4 |
| 2 4 3 | 1.3958 | 66.99 | 8 | 107.4 | 2.1 | 27.7 | 6.7 |
| 0 1 6 | 1.3866 | 67.49 | 4 | 14.5 | 0.0 | 19.3 | 1.6 |
| 4 2 0 | 1.3783 | 67.95 | 4 | 33.8 | 0.1 | 20.0 | 1.7 |
| 1 3 5 | 1.3716 | 68.33 | 8 | 81.3 | 1.1 | 9.7 | 0.8 |
| 1 0 6 | 1.3714 | 68.34 | 4 | 74.4 | 0.5 | 16.9 | 1.2 |
| 2 2 5 | 1.3709 | 68.38 | 8 | 65.2 | 0.7 | 17.9 | 2.7 |
| 3 3 3 | 1.3646 | 68.73 | 8 | 82.5 | 1.2 | 28.5 | 6.8 |
| 4 2 1 | 1.3604 | 68.98 | 8 | 37.3 | 0.2 | 13.2 | 1.5 |
| 2 5 0 | 1.3594 | 69.03 | 4 | 59.4 | 0.3 | 23.5 | 2.3 |
| 1 1 6 | 1.3499 | 69.59 | 8 | 75.0 | 0.9 | 20.8 | 3.6 |
| 3 2 4 | 1.3490 | 69.64 | 8 | 79.7 | 1.1 | 15.6 | 2.0 |
| 0 5 3 | 1.3455 | 69.85 | 4 | 83.1 | 0.6 | 23.2 | 2.2 |

## Limits

Texture, absorption, anomalous scattering and diffuse scattering are left out. Each ordering is periodic, so lines that come only from its order would be weaker, broader or absent in a disordered sample. The neutron pattern is the nuclei's alone, with no magnetic lines. Neutrons are strongly absorbed by natural In, and that absorption is left out. No separate long-range electric term is added to the phonons, so the splitting of longitudinal from transverse optical modes is missing at Γ and rough near it.
